# The melt: density, structure, diffusion and viscosity: MgGa2Ge20, polymorph F1

MgGa2Ge20 is treated as an alloy, with no charges.

Classical molecular dynamics of the melt in a learned interatomic potential, with diffusion from mean squared displacements and viscosity from the Green–Kubo relation. A melt has no memory of a polymorph, so this holds for the composition. The box holds 368 atoms for 82 ps, so the melt cannot part into two liquids or lose a gas as a real one might, and diffusion in so small a box is somewhat too slow. The nuclei are classical, and the potential has no explicit electrons.

A box of 368 atoms was melted at 1751 K and drawn out into a cube. Copies were run at 1.05, 1.2 and 1.35 times 1260 K, from which a slab of polymorph F1 showed signs of melting beside its melt in the runs on the crystal. The melting point may lie well below that. Each settled for 12 ps and was measured for 20 ps at zero pressure, and then ran for 50 ps at its mean volume with a weak thermostat. The time step was 3 fs.

A run is left out if it swelled to over 2.5 times the volume of the crystal at rest, as when something boils off, or if its volume drifted steadily by over 6% from the first three tenths of the measured stretch to the last three. So is any run hotter than one that swelled.

| T (K) | Volume over the crystal's | Drift (%) | Kept |
| --- | --- | --- | --- |
| 1320 | 0.99 ± 0.01 | -0.2 | yes |
| 1510 | 1.01 ± 0.01 | -0.1 | yes |
| 1700 | 1.02 ± 0.01 | -0.1 | yes |

## Density and heat capacity

The enthalpy is measured from the crystal at rest, whose volume is 22.25 Å³ per atom. Errors are from five blocks, and are doubled, since a melt's blocks are correlated. The density is 1.66054 × 70.276/V, where 70.276 is the mean atomic mass.

| T set (K) | T found (K) | Enthalpy (meV/atom) | V (Å³/atom) | Density (g/cm³) |
| --- | --- | --- | --- | --- |
| 1320 | 1317 | 659.7 ± 2.6 | 22.05 ± 0.03 | 5.293 ± 0.008 |
| 1510 | 1473 | 699.9 ± 5.7 | 22.36 ± 0.04 | 5.218 ± 0.009 |
| 1700 | 1716 | 758.6 ± 3.4 | 22.80 ± 0.04 | 5.119 ± 0.009 |

A melt that is still settling, or boiling, shows a drift. These are successive tenths of each measured stretch, as the enthalpy and V.

| Tenth | 1320 K | 1510 K | 1700 K |
| --- | --- | --- | --- |
| 1 | 656.3, 22.02 | 702.7, 22.40 | 754.5, 22.73 |
| 2 | 660.6, 22.03 | 701.0, 22.40 | 775.3, 22.86 |
| 3 | 667.3, 22.03 | 698.3, 22.31 | 762.1, 22.94 |
| 4 | 661.7, 22.08 | 694.2, 22.37 | 747.6, 22.53 |
| 5 | 656.8, 22.06 | 688.3, 22.31 | 761.9, 22.84 |
| 6 | 662.4, 22.15 | 702.1, 22.37 | 754.8, 22.74 |
| 7 | 663.0, 22.15 | 699.6, 22.40 | 761.2, 22.88 |
| 8 | 654.7, 21.94 | 692.7, 22.23 | 754.9, 22.73 |
| 9 | 665.3, 22.04 | 711.9, 22.44 | 764.7, 22.91 |
| 10 | 648.6, 21.98 | 708.8, 22.39 | 749.2, 22.80 |

A straight line's slope is Σ (T − T̄) y / Σ (T − T̄)², with the temperatures found, and its error is from the points' errors or their scatter, whichever is larger. With y = ln V the expansion is 6.73/80862 = 83 ± 6 × 10⁻⁶/K, and with y the enthalpy the heat capacity is 20007/80862 = 0.2474 meV/K per atom, or 2.87 ± 0.13 k.

## Structure

g(r) is the density of one element's atoms at a distance r from another's, over their mean density. It was gathered in steps of 0.05 Å, and is printed in steps of 0.1 Å from the first that isn't empty.

At 1320 K:

| r (Å) | Mg–Mg | Mg–Ga | Mg–Ge | Ga–Ga | Ga–Ge | Ge–Ge |
| --- | --- | --- | --- | --- | --- | --- |
| 2.15 | 0 | 0 | 0 | 0 | 0.01 | 0.01 |
| 2.25 | 0 | 0.02 | 0.01 | 0.08 | 0.11 | 0.12 |
| 2.35 | 0 | 0.05 | 0.13 | 0.34 | 0.47 | 0.57 |
| 2.45 | 0 | 0.18 | 0.41 | 1.07 | 1.10 | 1.30 |
| 2.55 | 0.06 | 0.57 | 1.09 | 1.40 | 1.71 | 1.89 |
| 2.65 | 0.06 | 1.02 | 1.73 | 1.63 | 2.01 | 2.08 |
| 2.75 | 0.21 | 1.60 | 2.04 | 1.91 | 1.91 | 1.95 |
| 2.85 | 0.49 | 1.42 | 2.14 | 1.75 | 1.82 | 1.65 |
| 2.95 | 0.87 | 1.92 | 2.07 | 1.67 | 1.59 | 1.44 |
| 3.05 | 1.16 | 1.83 | 1.84 | 1.52 | 1.41 | 1.27 |
| 3.15 | 1.12 | 1.43 | 1.65 | 1.06 | 1.28 | 1.13 |
| 3.25 | 1.35 | 1.36 | 1.47 | 1.32 | 1.19 | 1.04 |
| 3.35 | 1.20 | 1.12 | 1.27 | 1.11 | 1.06 | 0.96 |
| 3.45 | 1.17 | 1.14 | 1.12 | 1.00 | 0.99 | 0.96 |
| 3.55 | 1.07 | 1.01 | 1.02 | 0.87 | 1.01 | 0.95 |
| 3.65 | 0.98 | 0.95 | 0.94 | 0.96 | 0.98 | 0.94 |
| 3.75 | 1.24 | 0.92 | 0.91 | 0.88 | 0.92 | 0.93 |
| 3.85 | 0.99 | 0.91 | 0.84 | 0.83 | 0.92 | 0.95 |
| 3.95 | 0.82 | 0.92 | 0.81 | 0.92 | 0.88 | 0.94 |
| 4.05 | 0.65 | 0.81 | 0.84 | 0.89 | 0.90 | 0.96 |
| 4.15 | 0.60 | 0.74 | 0.84 | 0.70 | 0.87 | 0.95 |
| 4.25 | 0.75 | 0.85 | 0.81 | 0.86 | 0.89 | 0.94 |
| 4.35 | 0.63 | 0.77 | 0.80 | 0.87 | 0.91 | 0.94 |
| 4.45 | 0.72 | 0.66 | 0.84 | 0.89 | 0.90 | 0.94 |
| 4.55 | 0.63 | 0.78 | 0.88 | 0.92 | 0.90 | 0.92 |
| 4.65 | 0.72 | 0.85 | 0.87 | 0.86 | 0.92 | 0.93 |
| 4.75 | 0.77 | 0.89 | 0.91 | 1.00 | 0.95 | 0.92 |
| 4.85 | 0.69 | 0.92 | 0.95 | 0.89 | 0.96 | 0.92 |
| 4.95 | 1.04 | 0.92 | 1.04 | 0.98 | 0.96 | 0.94 |
| 5.05 | 1.10 | 0.99 | 1.02 | 0.95 | 0.98 | 0.95 |
| 5.15 | 0.91 | 1.13 | 1.02 | 1.04 | 1.02 | 0.97 |
| 5.25 | 0.94 | 1.01 | 1.07 | 0.94 | 1.03 | 0.99 |
| 5.35 | 1.19 | 1.09 | 1.11 | 0.94 | 1.04 | 1.01 |
| 5.45 | 0.94 | 1.05 | 1.10 | 1.01 | 1.04 | 1.03 |
| 5.55 | 1.22 | 1.16 | 1.07 | 1.10 | 1.09 | 1.04 |
| 5.65 | 1.10 | 0.94 | 1.09 | 1.08 | 1.06 | 1.04 |
| 5.75 | 1.06 | 0.96 | 1.03 | 1.10 | 1.09 | 1.07 |
| 5.85 | 0.97 | 1.08 | 1.06 | 0.97 | 1.06 | 1.06 |
| 5.95 | 1.03 | 1.10 | 1.02 | 1.02 | 1.05 | 1.07 |

At 1510 K:

| r (Å) | Mg–Mg | Mg–Ga | Mg–Ge | Ga–Ga | Ga–Ge | Ge–Ge |
| --- | --- | --- | --- | --- | --- | --- |
| 2.15 | 0 | 0 | 0 | 0.02 | 0.02 | 0.02 |
| 2.25 | 0 | 0.04 | 0.03 | 0.06 | 0.15 | 0.17 |
| 2.35 | 0 | 0.05 | 0.16 | 0.47 | 0.54 | 0.63 |
| 2.45 | 0 | 0.33 | 0.53 | 0.86 | 1.13 | 1.33 |
| 2.55 | 0.06 | 0.83 | 1.11 | 1.38 | 1.71 | 1.86 |
| 2.65 | 0.06 | 0.90 | 1.69 | 1.48 | 1.94 | 2.01 |
| 2.75 | 0.53 | 1.42 | 2.06 | 1.40 | 1.94 | 1.89 |
| 2.85 | 0.44 | 1.60 | 2.11 | 1.55 | 1.83 | 1.64 |
| 2.95 | 1.25 | 1.78 | 2.03 | 1.67 | 1.53 | 1.45 |
| 3.05 | 0.95 | 1.56 | 1.88 | 1.29 | 1.40 | 1.25 |
| 3.15 | 1.02 | 1.45 | 1.57 | 1.29 | 1.31 | 1.12 |
| 3.25 | 1.14 | 1.19 | 1.43 | 1.28 | 1.18 | 1.04 |
| 3.35 | 1.40 | 1.26 | 1.19 | 0.99 | 1.06 | 0.99 |
| 3.45 | 1.12 | 1.09 | 1.11 | 0.77 | 1.06 | 0.97 |
| 3.55 | 1.18 | 0.99 | 0.99 | 0.84 | 1.00 | 0.95 |
| 3.65 | 1.27 | 0.93 | 0.96 | 0.75 | 0.97 | 0.94 |
| 3.75 | 0.92 | 0.85 | 0.92 | 0.80 | 0.95 | 0.94 |
| 3.85 | 1.30 | 0.85 | 0.84 | 0.75 | 0.93 | 0.92 |
| 3.95 | 0.91 | 0.87 | 0.85 | 0.80 | 0.91 | 0.94 |
| 4.05 | 0.81 | 0.72 | 0.75 | 0.74 | 0.93 | 0.94 |
| 4.15 | 0.89 | 0.74 | 0.81 | 0.85 | 0.93 | 0.93 |
| 4.25 | 0.78 | 0.66 | 0.84 | 0.83 | 0.90 | 0.93 |
| 4.35 | 1.00 | 0.74 | 0.82 | 0.81 | 0.90 | 0.94 |
| 4.45 | 0.73 | 0.83 | 0.85 | 0.81 | 0.92 | 0.94 |
| 4.55 | 0.82 | 0.82 | 0.89 | 0.99 | 0.90 | 0.93 |
| 4.65 | 0.95 | 0.83 | 0.93 | 0.68 | 0.93 | 0.94 |
| 4.75 | 0.77 | 0.76 | 0.96 | 0.75 | 0.95 | 0.94 |
| 4.85 | 0.99 | 0.76 | 0.96 | 0.83 | 0.97 | 0.94 |
| 4.95 | 0.94 | 1.01 | 1.02 | 0.93 | 1.00 | 0.95 |
| 5.05 | 0.79 | 0.98 | 1.01 | 0.91 | 1.00 | 0.96 |
| 5.15 | 0.87 | 0.93 | 1.06 | 0.91 | 1.01 | 0.98 |
| 5.25 | 1.15 | 0.99 | 1.08 | 1.15 | 1.04 | 1.00 |
| 5.35 | 1.07 | 1.03 | 1.05 | 0.91 | 1.08 | 1.01 |
| 5.45 | 1.15 | 1.01 | 1.10 | 1.04 | 1.04 | 1.03 |
| 5.55 | 1.26 | 1.02 | 1.03 | 1.01 | 1.07 | 1.04 |
| 5.65 | 1.06 | 1.10 | 1.05 | 1.05 | 1.04 | 1.05 |
| 5.75 | 0.90 | 1.08 | 1.07 | 1.05 | 1.07 | 1.04 |
| 5.85 | 1.12 | 0.96 | 1.04 | 1.10 | 1.01 | 1.05 |
| 5.95 | 1.10 | 0.92 | 1.04 | 0.93 | 1.07 | 1.05 |

At 1700 K:

| r (Å) | Mg–Mg | Mg–Ga | Mg–Ge | Ga–Ga | Ga–Ge | Ge–Ge |
| --- | --- | --- | --- | --- | --- | --- |
| 2.15 | 0 | 0 | 0 | 0.04 | 0.04 | 0.03 |
| 2.25 | 0 | 0.06 | 0.05 | 0.18 | 0.18 | 0.22 |
| 2.35 | 0.07 | 0.09 | 0.20 | 0.53 | 0.60 | 0.72 |
| 2.45 | 0 | 0.34 | 0.57 | 1.13 | 1.18 | 1.35 |
| 2.55 | 0 | 0.68 | 1.19 | 1.40 | 1.68 | 1.84 |
| 2.65 | 0.35 | 1.15 | 1.60 | 1.77 | 1.83 | 1.95 |
| 2.75 | 0.16 | 1.38 | 2.01 | 1.52 | 1.86 | 1.83 |
| 2.85 | 0.35 | 1.60 | 1.97 | 1.78 | 1.75 | 1.60 |
| 2.95 | 0.71 | 1.76 | 1.92 | 1.49 | 1.47 | 1.41 |
| 3.05 | 0.53 | 1.89 | 1.75 | 1.61 | 1.37 | 1.24 |
| 3.15 | 0.92 | 1.40 | 1.52 | 1.44 | 1.25 | 1.14 |
| 3.25 | 0.70 | 1.40 | 1.34 | 1.01 | 1.18 | 1.05 |
| 3.35 | 0.70 | 1.24 | 1.22 | 1.29 | 1.07 | 1.00 |
| 3.45 | 0.62 | 1.29 | 1.15 | 0.76 | 1.02 | 1.00 |
| 3.55 | 0.58 | 0.98 | 1.04 | 1.15 | 0.97 | 0.95 |
| 3.65 | 0.86 | 1.03 | 0.99 | 0.96 | 0.98 | 0.94 |
| 3.75 | 0.85 | 0.90 | 0.93 | 0.93 | 0.93 | 0.94 |
| 3.85 | 1.14 | 0.89 | 0.91 | 0.94 | 0.92 | 0.94 |
| 3.95 | 0.42 | 0.82 | 0.85 | 0.86 | 0.90 | 0.93 |
| 4.05 | 0.88 | 0.96 | 0.90 | 0.91 | 0.90 | 0.92 |
| 4.15 | 0.50 | 0.89 | 0.86 | 0.84 | 0.91 | 0.94 |
| 4.25 | 0.50 | 0.65 | 0.83 | 0.89 | 0.88 | 0.94 |
| 4.35 | 0.65 | 0.74 | 0.85 | 0.83 | 0.93 | 0.93 |
| 4.45 | 0.75 | 0.84 | 0.88 | 0.91 | 0.91 | 0.94 |
| 4.55 | 0.75 | 0.94 | 0.91 | 0.78 | 0.93 | 0.95 |
| 4.65 | 0.65 | 0.95 | 0.94 | 0.89 | 0.95 | 0.93 |
| 4.75 | 0.75 | 0.97 | 0.96 | 0.86 | 0.93 | 0.95 |
| 4.85 | 0.82 | 0.94 | 1.01 | 1.00 | 0.98 | 0.95 |
| 4.95 | 0.89 | 1.00 | 0.98 | 0.90 | 0.97 | 0.97 |
| 5.05 | 0.93 | 1.18 | 1.05 | 0.99 | 1.01 | 0.98 |
| 5.15 | 1.04 | 1.05 | 1.06 | 1.03 | 1.02 | 0.98 |
| 5.25 | 0.94 | 1.05 | 1.02 | 1.05 | 1.03 | 1.00 |
| 5.35 | 1.10 | 0.96 | 1.06 | 1.03 | 1.01 | 1.01 |
| 5.45 | 1.01 | 1.11 | 1.06 | 1.05 | 1.05 | 1.02 |
| 5.55 | 0.89 | 1.12 | 1.02 | 1.05 | 1.04 | 1.03 |
| 5.65 | 0.98 | 1.07 | 1.04 | 0.89 | 1.04 | 1.04 |
| 5.75 | 1.28 | 1.13 | 1.03 | 0.93 | 1.07 | 1.05 |
| 5.85 | 0.96 | 1.01 | 1.04 | 1.05 | 1.04 | 1.04 |
| 5.95 | 0.89 | 1.00 | 1.04 | 1.04 | 1.04 | 1.05 |

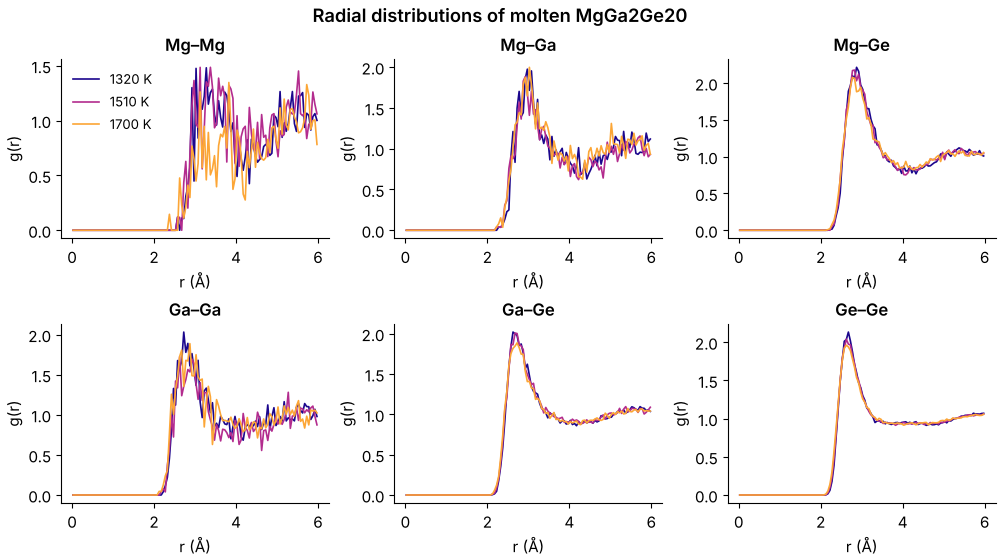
The radial distribution of each pair of elements in molten MgGa2Ge20, at 1320, 1510 and 1700 K.

The number of neighbours is the integral of 4πr²ρ g(r) out to the minimum after the first peak, on the finer steps. A peak under 0.8 doesn't count, and a pair is left out unless g(r), smoothed, then falls to under 1 and under 0.6 of the peak within the range gathered.

| T (K) | Pair | Peak (Å) | Height | Minimum (Å) | Of the second round the first | Of the first round the second |
| --- | --- | --- | --- | --- | --- | --- |
| 1320 | Mg–Mg | 3.28 | 1.5 | 4.25 | 0.44 | 0.44 |
| 1510 | Mg–Mg | 3.38 | 1.5 | 4.10 | 0.42 | 0.42 |
| 1700 | Mg–Mg | 3.83 | 1.3 | 4.25 | 0.31 | 0.31 |
| 1320 | Mg–Ga | 2.98 | 2.0 | 4.45 | 1.25 | 0.63 |
| 1510 | Mg–Ga | 2.93 | 1.9 | 4.25 | 1.05 | 0.53 |
| 1700 | Mg–Ga | 3.03 | 2.0 | 4.30 | 1.14 | 0.57 |
| 1320 | Mg–Ge | 2.88 | 2.2 | 4.35 | 13.04 | 0.65 |
| 1510 | Mg–Ge | 2.83 | 2.2 | 4.10 | 10.98 | 0.55 |
| 1700 | Mg–Ge | 2.78 | 2.1 | 4.30 | 12.23 | 0.61 |
| 1320 | Ga–Ga | 2.73 | 2.0 | 4.20 | 1.11 | 1.11 |
| 1510 | Ga–Ga | 2.93 | 1.7 | 3.85 | 0.78 | 0.78 |
| 1700 | Ga–Ga | 2.88 | 1.9 | 4.55 | 1.38 | 1.38 |
| 1320 | Ga–Ge | 2.62 | 2.0 | 4.20 | 11.70 | 1.17 |
| 1510 | Ga–Ge | 2.68 | 2.0 | 4.35 | 12.88 | 1.29 |
| 1700 | Ga–Ge | 2.73 | 1.9 | 4.25 | 11.61 | 1.16 |
| 1320 | Ge–Ge | 2.68 | 2.1 | 4.65 | 15.66 | 15.66 |
| 1510 | Ge–Ge | 2.62 | 2.0 | 3.85 | 8.77 | 8.77 |
| 1700 | Ge–Ge | 2.62 | 2.0 | 4.05 | 10.00 | 10.00 |

## Diffusion

The mean squared displacement of Mg, in Å²:

| Time (ps) | 1320 K | 1510 K | 1700 K |
| --- | --- | --- | --- |
| 0.1 | 0.65 | 0.76 | 0.88 |
| 0.2 | 1.23 | 1.47 | 1.75 |
| 0.3 | 1.88 | 2.24 | 2.69 |
| 0.4 | 2.56 | 3.06 | 3.68 |
| 0.7 | 4.70 | 5.68 | 6.79 |
| 1.2 | 8.42 | 10.35 | 12.28 |
| 1.9 | 13.92 | 17.06 | 19.97 |
| 3.1 | 23.91 | 28.86 | 33.66 |
| 5.0 | 42.08 | 47.46 | 56.23 |
| 7.5 | 67.45 | 73.71 | 89.97 |
| 10.0 | 91.50 | 100.44 | 124.33 |
| 12.5 | 114.13 | 126.46 | 160.72 |
| 15.0 | 139.52 | 150.47 | 196.12 |
| 17.5 | 159.54 | 172.81 | 231.62 |
| 20.0 | 177.89 | 198.19 | 259.17 |

The mean squared displacement of Ga, in Å²:

| Time (ps) | 1320 K | 1510 K | 1700 K |
| --- | --- | --- | --- |
| 0.1 | 0.35 | 0.40 | 0.45 |
| 0.2 | 0.94 | 1.09 | 1.24 |
| 0.3 | 1.62 | 1.90 | 2.16 |
| 0.4 | 2.36 | 2.78 | 3.18 |
| 0.7 | 4.81 | 5.66 | 6.56 |
| 1.2 | 9.22 | 10.84 | 12.53 |
| 1.9 | 15.72 | 18.44 | 21.08 |
| 3.1 | 27.44 | 31.49 | 36.17 |
| 5.0 | 46.66 | 52.29 | 60.36 |
| 7.5 | 71.66 | 82.28 | 93.03 |
| 10.0 | 96.34 | 114.15 | 124.42 |
| 12.5 | 121.87 | 147.70 | 157.73 |
| 15.0 | 146.85 | 181.85 | 194.12 |
| 17.5 | 172.19 | 213.83 | 228.61 |
| 20.0 | 197.81 | 243.02 | 263.14 |

The mean squared displacement of Ge, in Å²:

| Time (ps) | 1320 K | 1510 K | 1700 K |
| --- | --- | --- | --- |
| 0.1 | 0.33 | 0.38 | 0.43 |
| 0.2 | 0.88 | 1.03 | 1.18 |
| 0.3 | 1.53 | 1.80 | 2.07 |
| 0.4 | 2.26 | 2.65 | 3.06 |
| 0.7 | 4.66 | 5.46 | 6.34 |
| 1.2 | 8.98 | 10.53 | 12.26 |
| 1.9 | 15.26 | 17.88 | 20.78 |
| 3.1 | 26.36 | 30.68 | 35.54 |
| 5.0 | 44.31 | 51.32 | 58.81 |
| 7.5 | 68.81 | 80.15 | 90.81 |
| 10.0 | 92.18 | 108.22 | 121.30 |
| 12.5 | 115.86 | 135.48 | 152.34 |
| 15.0 | 140.93 | 162.89 | 185.30 |
| 17.5 | 164.51 | 189.65 | 216.78 |
| 20.0 | 188.14 | 217.13 | 248.44 |

D is a sixth of the slope between a tenth and four tenths of the run, with an error from resampling the atoms. The table has it in 10⁻⁵ cm²/s, which is a tenth of an Å²/ps.

| Element | 1320 K | 1510 K | 1700 K |
| --- | --- | --- | --- |
| Mg | 15.19 ± 1.99 | 16.63 ± 2.10 | 22.89 ± 4.48 |
| Ga | 16.74 ± 1.80 | 21.44 ± 2.11 | 22.54 ± 2.71 |
| Ge | 15.95 ± 0.61 | 18.31 ± 0.60 | 21.01 ± 0.75 |

## Viscosity

The viscosity is V/kT times the integral of a shear stress's correlation with itself. Five independent shear stresses were followed, each in two halves of the run, and the error is the standard error of those ten. The table has the integral in mPa s against its upper limit.

| Limit (ps) | 1320 K | 1510 K | 1700 K |
| --- | --- | --- | --- |
| 0.2 | 0.53 ± 0.03 | 0.56 ± 0.03 | 0.51 ± 0.03 |
| 0.4 | 0.59 ± 0.04 | 0.62 ± 0.05 | 0.49 ± 0.03 |
| 0.6 | 0.58 ± 0.04 | 0.63 ± 0.05 | 0.48 ± 0.05 |
| 0.8 | 0.62 ± 0.04 | 0.68 ± 0.06 | 0.49 ± 0.05 |
| 1.0 | 0.61 ± 0.05 | 0.66 ± 0.06 | 0.52 ± 0.06 |
| 1.2 | 0.59 ± 0.04 | 0.62 ± 0.06 | 0.53 ± 0.06 |
| 1.4 | 0.62 ± 0.04 | 0.60 ± 0.06 | 0.54 ± 0.06 |
| 1.6 | 0.62 ± 0.06 | 0.59 ± 0.07 | 0.52 ± 0.06 |
| 1.8 | 0.59 ± 0.08 | 0.51 ± 0.08 | 0.45 ± 0.06 |
| 2.0 | 0.61 ± 0.10 | 0.45 ± 0.07 | 0.44 ± 0.05 |
| 2.2 | 0.62 ± 0.11 | 0.46 ± 0.08 | 0.42 ± 0.05 |
| 2.4 | 0.63 ± 0.12 | 0.48 ± 0.09 | 0.42 ± 0.07 |
| 2.6 | 0.61 ± 0.14 | 0.48 ± 0.09 | 0.46 ± 0.05 |
| 2.8 | 0.62 ± 0.14 | 0.47 ± 0.08 | 0.44 ± 0.07 |
| 3.0 | 0.58 ± 0.13 | 0.45 ± 0.08 | 0.40 ± 0.06 |
| 3.2 | 0.60 ± 0.13 | 0.45 ± 0.09 | 0.43 ± 0.08 |
| 3.4 | 0.52 ± 0.14 | 0.49 ± 0.10 | 0.42 ± 0.06 |
| 3.6 | 0.53 ± 0.13 | 0.51 ± 0.13 | 0.40 ± 0.07 |
| 3.8 | 0.46 ± 0.11 | 0.54 ± 0.14 | 0.38 ± 0.08 |
| 4.0 | 0.49 ± 0.10 | 0.43 ± 0.15 | 0.37 ± 0.09 |

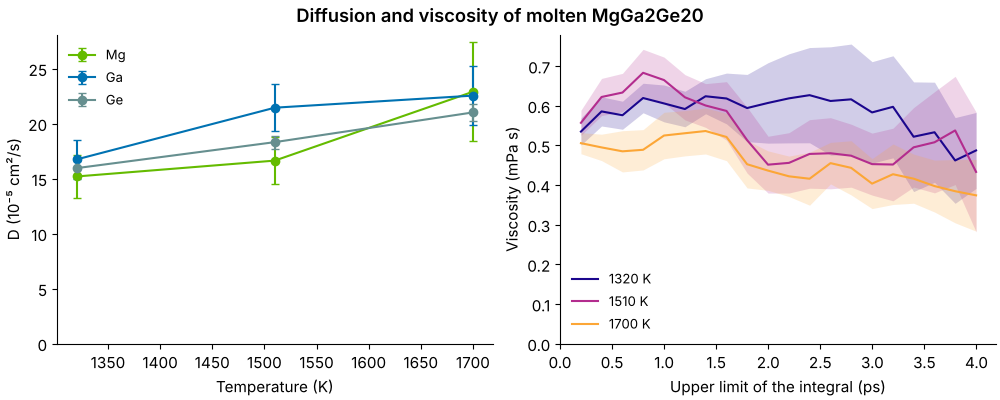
Each element's diffusion coefficient in molten MgGa2Ge20 against temperature (left), and the Green–Kubo integral of its shear stress with its standard error (right). Its noise grows with the limit, so a viscosity is read from the first stretch that rises by under 15%, if there is one, and leaves out any later drift.

Noise grows with the limit, so the value taken is the mean over the first stretch, from 0.6, 1, 1.4 or 2 ps to twice that, in which the integral rises by under 15%. Half that stretch's change is added to its error in quadrature. Failing such a stretch the last is used, and gives only a lower limit if the rise is larger than the error. At 1320 K it is 0.60 ± 0.04 mPa s, from 0.6 to 1.2 ps. At 1510 K it is 0.65 ± 0.06 mPa s, from 0.6 to 1.2 ps. At 1700 K it is 0.51 ± 0.06 mPa s, from 0.6 to 1.2 ps.
